# The vibrations of HgXe2F6

The nominal charges in HgXe2F6 are Hg +2, Xe +2 and F -1. These are the harmonic vibrations of its low states, in a learned interatomic potential.

## S1, at 0.0 meV/atom

Harmonic phonons, in a supercell of 162 atoms: the mean frequency is 6.12 THz and the highest 18.18 THz.
This small supercell only interpolates most wave vectors, so imaginary modes in it are weak evidence of instability. They came out at q = (0, 0.5, 0.5), 1.62i THz (its cell is too large to follow); q = (0, 0.5, 0), 1.62i THz (its cell is too large to follow); q = (0.5, 0, 0.5), 1.51i THz (its cell is too large to follow); q = (0.5, 0, 0), 1.50i THz (its cell is too large to follow).
On the mesh, 2.1% of the modes came out below 0.3i THz. Imaginary modes count as real in what follows.
The zero-point energy is 38.3 meV/atom. The vibrational free energy is -25.7 meV/atom at 300 K and -346.2 at 900 K, with entropies of 4.38 and 7.51 k per atom.

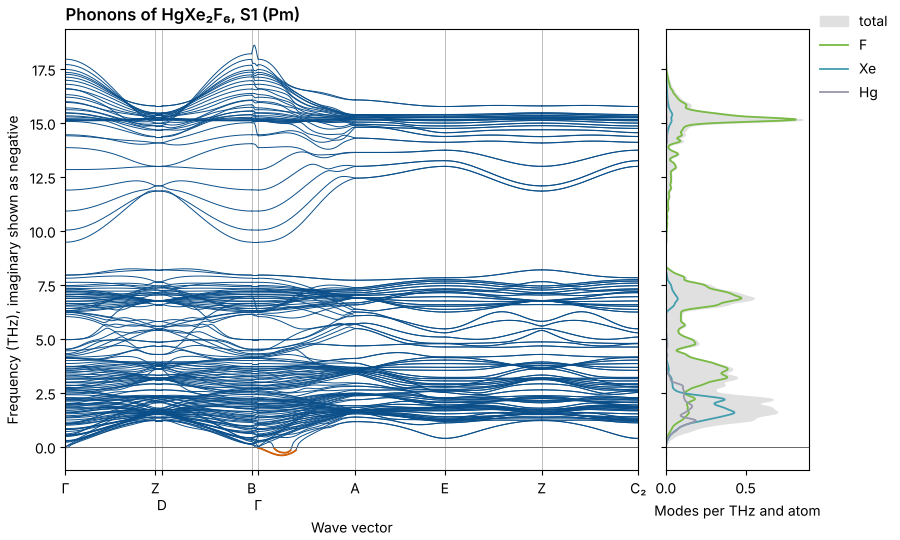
The phonon dispersion of S1, the lowest state, and its density of states by element, from finite displacements in a supercell of 864 atoms in the learned potential, with no splitting of longitudinal and transverse optical modes at Γ. A branch dips to 0.40i THz, but only where it is interpolated: at the wave vectors that the supercell holds, none is imaginary. The search's smaller supercell had given 1.62i THz at q = (0, 0.5, 0.5), which this one doesn't bear out. The top tenth of the frequency range, which ends near 18.6 THz, is 79% F and 20% Xe by kinetic energy, and the lowest 15% of the modes are 52% Xe, 28% Hg and 20% F.

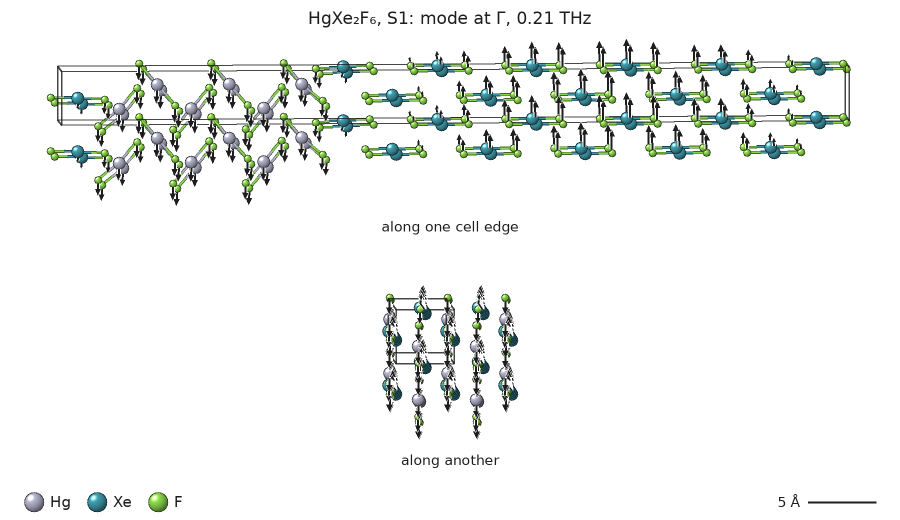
The lowest optical mode at Γ, in S1: 0.21 THz (7 cm⁻¹). By kinetic energy it is 44% Xe, 36% Hg and 20% F. The arrows give the atoms' displacements, much enlarged and seen along two edges of the cell. Those under 15% of the largest are left out.

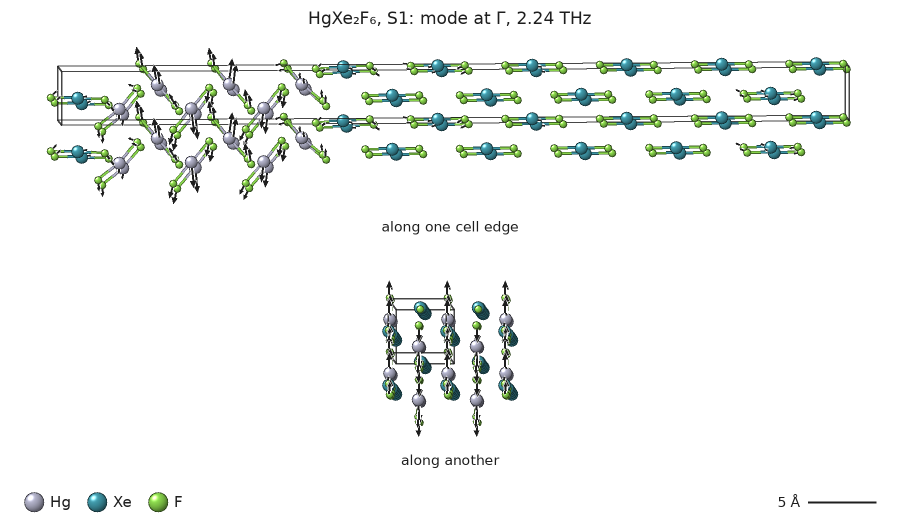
The mode at Γ in which Hg carries most of the motion, in S1: 2.24 THz (75 cm⁻¹). By kinetic energy it is 84% Hg and 11% F. The arrows give the atoms' displacements, much enlarged and seen along two edges of the cell. Those under 15% of the largest are left out.

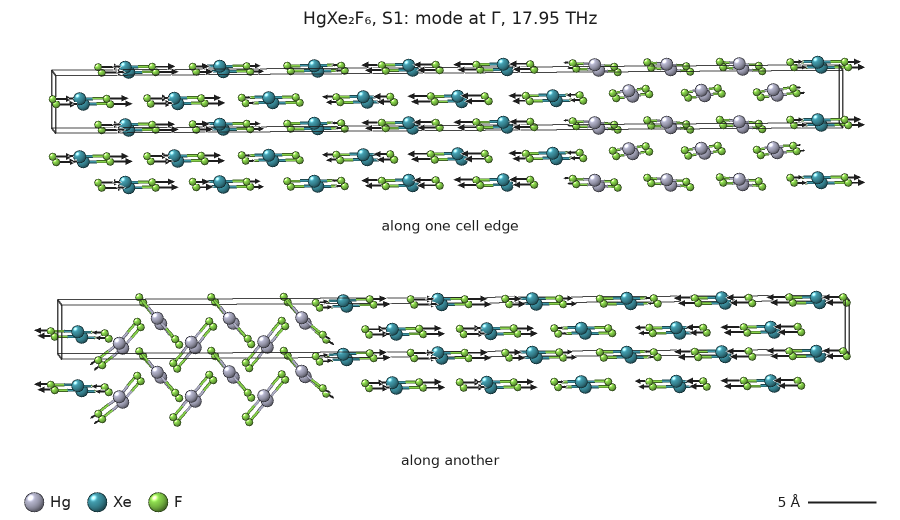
The highest mode at Γ, in S1: 17.95 THz (599 cm⁻¹). By kinetic energy it is 78% F and 22% Xe. The arrows give the atoms' displacements, much enlarged and seen along two edges of the cell. Those under 15% of the largest are left out.

## S2, at +1.6 meV/atom

Harmonic phonons, in a supercell of 162 atoms: the mean frequency is 6.12 THz and the highest 18.17 THz.
This small supercell only interpolates most wave vectors, so imaginary modes in it are weak evidence of instability. They came out at q = (0, 0.5, 0), 1.98i THz (its cell is too large to follow); q = (0, 0.5, 0.5), 1.98i THz (its cell is too large to follow); q = (0.5, 0, 0.5), 1.77i THz (its cell is too large to follow); q = (0.5, 0, 0), 1.77i THz (its cell is too large to follow).
On the mesh, 2.4% of the modes came out below 0.3i THz. Imaginary modes count as real in what follows.
The zero-point energy is 38.3 meV/atom. The vibrational free energy is -25.5 meV/atom at 300 K and -345.6 at 900 K, with entropies of 4.37 and 7.50 k per atom.

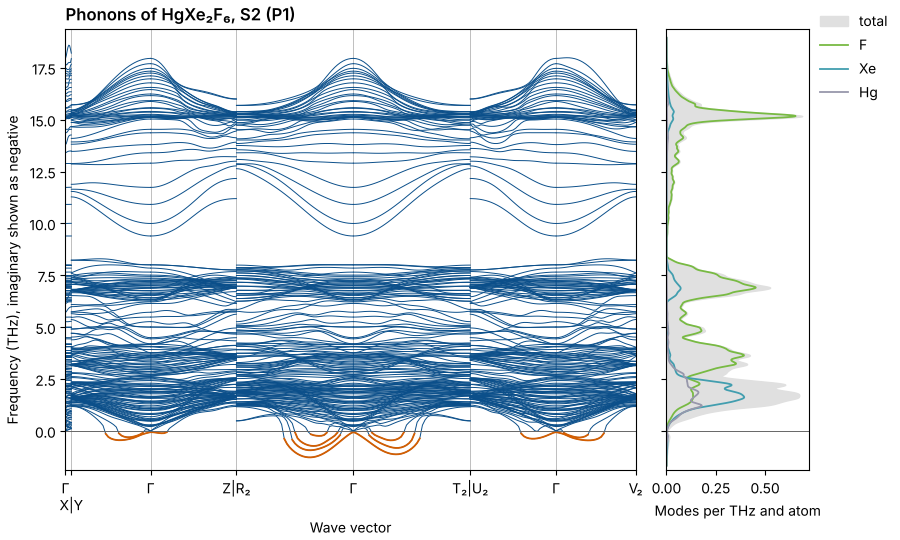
The phonon dispersion of S2, at +1.6 meV/atom, and its density of states by element, from finite displacements in a supercell of 864 atoms in the learned potential, with no splitting of longitudinal and transverse optical modes at Γ. A branch dips to 1.28i THz, but only where it is interpolated: at the wave vectors that the supercell holds, none is imaginary. The search's smaller supercell had given 1.98i THz at q = (0, 0.5, 0), which this one doesn't bear out. The top tenth of the frequency range, which ends near 18.6 THz, is 79% F and 21% Xe by kinetic energy, and the lowest 15% of the modes are 50% Xe, 31% Hg and 20% F.

## S3, at +3.7 meV/atom

Harmonic phonons, in a supercell of 162 atoms: the mean frequency is 6.09 THz and the highest 18.15 THz.
This small supercell only interpolates most wave vectors, so imaginary modes in it are weak evidence of instability. They came out at q = (0, 0.5, 0), 2.61i THz (its cell is too large to follow); q = (0, 0.5, 0.5), 2.61i THz (its cell is too large to follow); q = (0.5, 0, 0), 2.16i THz (its cell is too large to follow); q = (0.5, 0, 0.5), 2.16i THz (its cell is too large to follow).
On the mesh, 2.5% of the modes came out below 0.3i THz. Imaginary modes count as real in what follows.
The zero-point energy is 38.1 meV/atom. The vibrational free energy is -24.4 meV/atom at 300 K and -342.2 at 900 K, with entropies of 4.32 and 7.46 k per atom.

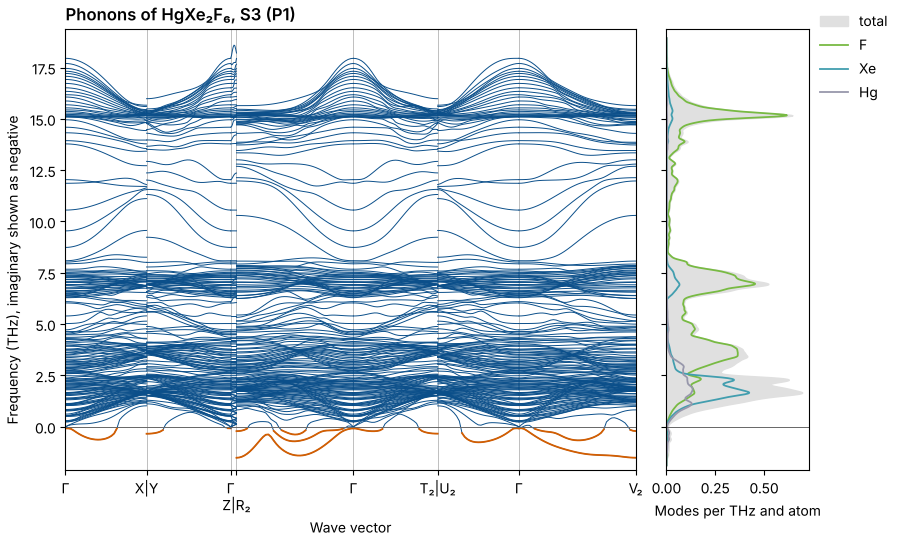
The phonon dispersion of S3, at +3.7 meV/atom, and its density of states by element, from finite displacements in a supercell of 864 atoms in the learned potential, with no splitting of longitudinal and transverse optical modes at Γ. Branches fall to 1.52i THz, and 0.5% of all modes lie below 0.3i THz, so it is dynamically unstable. The top tenth of the frequency range, which ends near 18.6 THz, is 79% F and 21% Xe by kinetic energy.

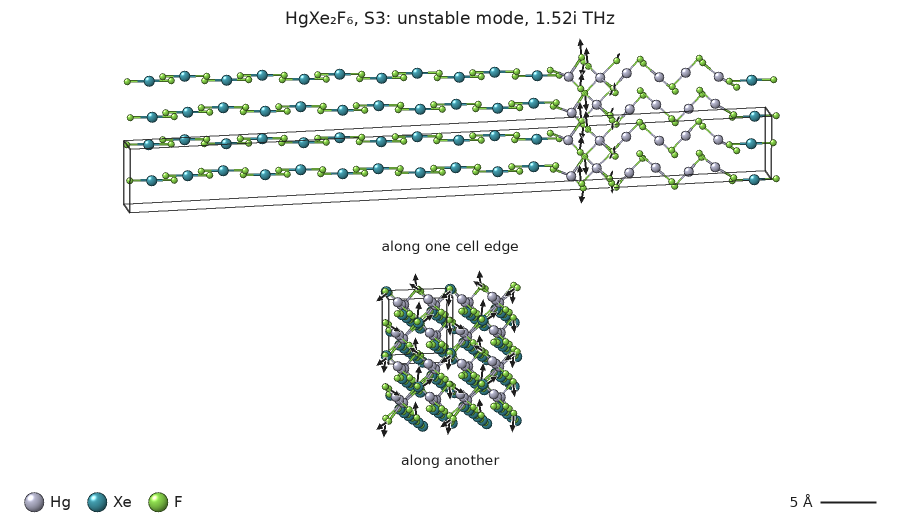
The softest mode of S3 among the wave vectors that the supercell holds, 1.52i THz at q = (0.5, 0.5, 0.5) in the primitive cell's axes, which is 81% F and 18% Hg by kinetic energy. Moved along it and relaxed, the structure fell by 0.4 meV/atom. The arrows give the atoms' displacements, much enlarged and seen along two edges of the cell. Those under 15% of the largest are left out.
